# Raman spectra of a single crystal: Ti6Sn2PbBr36, polymorph F1

The nominal charges in Ti6Sn2PbBr36 are Ti +4, Sn +4, Pb +4 and Br -1.

## Ordering F1-10 (P1)

It stands for 51% of the polymorph at 300 K. Its modes are its own, so what follows isn't averaged with other orderings.

The modes are from r²SCAN+rVV10, and the response to a field from r²SCAN, in our DFT code.

A single crystal shows a mode's Raman tensor entry by entry. With the laser polarised along i and the analyser along j, a line's area goes as the square of the entry ij, summed over a degenerate mode's partners, times (ν₀ − ν)⁴ (n + 1)/ν, as in a powder. The tensors are those calculated for the Raman spectrum, in the Cartesian axes of the relaxed cell, and are printed in its log.

The largest area is that of the mode at 186 cm⁻¹ (A) in the geometry xx, where the squared entry is 51.3499 Å⁴/amu. With that as 100, at 532 nm and 300 K, the areas are:

| cm⁻¹ | Symmetry | xx | yy | zz | yz | xz | xy |
| --- | --- | --- | --- | --- | --- | --- | --- |
| 26.2 | A | 0.1 | 0.1 | 0.0 | 0.4 | 0.0 | 0.3 |
| 26.6 | A | 0.1 | 0.3 | 1.3 | 0.2 | 0.6 | 0.1 |
| 27.0 | A | 0.2 | 0.0 | 0.0 | 0.0 | 3.0 | 2.5 |
| 28.2 | A | 0.1 | 1.2 | 2.7 | 0.0 | 0.1 | 0.0 |
| 28.5 | A | 0.0 | 1.7 | 0.9 | 0.0 | 0.1 | 0.0 |
| 28.9 | A | 0.2 | 0.0 | 0.1 | 0.0 | 0.8 | 0.0 |
| 29.5 | A | 0.4 | 0.0 | 0.5 | 0.1 | 0.0 | 0.1 |
| 31.4 | A | 0.0 | 2.7 | 4.1 | 0.1 | 0.1 | 0.0 |
| 31.8 | A | 0.1 | 0.1 | 0.1 | 0.2 | 0.6 | 0.0 |
| 32.2 | A | 0.0 | 1.1 | 0.5 | 0.0 | 0.7 | 0.6 |
| 32.6 | A | 0.0 | 2.3 | 2.9 | 0.0 | 0.0 | 0.2 |
| 33.0 | A | 0.2 | 0.2 | 0.3 | 0.7 | 0.5 | 0.2 |
| 33.6 | A | 0.3 | 0.0 | 0.0 | 0.3 | 0.3 | 0.0 |
| 34.8 | A | 0.0 | 0.0 | 0.3 | 0.0 | 0.0 | 0.0 |
| 35.1 | A | 0.3 | 2.3 | 1.9 | 0.0 | 0.4 | 0.0 |
| 35.6 | A | 0.1 | 0.2 | 0.1 | 0.0 | 0.0 | 0.7 |
| 35.7 | A | 0.0 | 0.0 | 0.0 | 0.5 | 0.3 | 0.2 |
| 36.1 | A | 0.0 | 0.7 | 1.0 | 0.0 | 0.6 | 0.0 |
| 36.3 | A | 0.0 | 0.4 | 0.1 | 0.9 | 0.1 | 0.1 |
| 37.2 | A | 0.0 | 0.1 | 1.8 | 0.0 | 0.8 | 0.1 |
| 38.0 | A | 2.9 | 0.2 | 1.3 | 0.5 | 1.2 | 0.1 |
| 38.2 | A | 0.6 | 0.4 | 0.0 | 0.0 | 0.3 | 0.4 |
| 39.7 | A | 0.0 | 1.0 | 1.0 | 0.0 | 1.3 | 2.0 |
| 40.3 | A | 0.7 | 0.6 | 0.1 | 0.0 | 0.2 | 0.0 |
| 40.5 | A | 2.3 | 0.0 | 1.4 | 0.0 | 0.0 | 0.0 |
| 40.8 | A | 5.7 | 2.2 | 0.6 | 0.0 | 1.0 | 0.1 |
| 41.0 | A | 0.2 | 1.0 | 0.4 | 0.0 | 0.0 | 0.0 |
| 41.2 | A | 3.6 | 0.5 | 1.4 | 0.2 | 0.2 | 0.1 |
| 41.8 | A | 1.3 | 0.4 | 0.8 | 0.1 | 1.0 | 0.2 |
| 42.9 | A | 0.1 | 0.1 | 0.2 | 0.0 | 0.7 | 1.3 |
| 43.3 | A | 0.1 | 1.0 | 0.7 | 0.1 | 0.3 | 0.0 |
| 43.7 | A | 0.3 | 2.6 | 0.4 | 0.0 | 1.7 | 2.0 |
| 44.4 | A | 0.2 | 0.2 | 3.8 | 0.0 | 0.1 | 0.8 |
| 45.0 | A | 0.0 | 0.8 | 0.5 | 0.0 | 0.7 | 0.6 |
| 45.4 | A | 0.1 | 0.0 | 0.2 | 0.0 | 0.1 | 0.7 |
| 45.6 | A | 0.0 | 0.0 | 0.0 | 0.0 | 0.0 | 0.2 |
| 46.2 | A | 0.0 | 0.2 | 0.6 | 0.0 | 0.1 | 0.1 |
| 46.8 | A | 0.0 | 0.4 | 0.2 | 0.0 | 0.3 | 1.0 |
| 47.3 | A | 0.0 | 3.9 | 6.9 | 0.0 | 0.0 | 0.2 |
| 48.0 | A | 0.2 | 0.2 | 0.0 | 0.1 | 0.8 | 0.0 |
| 48.3 | A | 0.1 | 0.0 | 0.1 | 0.0 | 0.1 | 0.2 |
| 48.8 | A | 0.0 | 0.2 | 0.1 | 0.0 | 0.0 | 0.4 |
| 49.2 | A | 0.0 | 0.1 | 0.0 | 0.0 | 0.2 | 0.0 |
| 50.2 | A | 9.0 | 0.2 | 0.0 | 1.7 | 0.1 | 0.1 |
| 51.3 | A | 0.2 | 0.0 | 0.1 | 0.3 | 0.8 | 0.4 |
| 51.6 | A | 0.1 | 2.5 | 2.5 | 0.1 | 0.5 | 0.3 |
| 52.1 | A | 0.0 | 0.3 | 0.2 | 0.3 | 1.6 | 2.2 |
| 53.0 | A | 0.0 | 1.5 | 1.5 | 0.0 | 1.7 | 1.0 |
| 53.9 | A | 0.1 | 0.2 | 0.2 | 0.1 | 1.0 | 1.3 |
| 55.4 | A | 0.2 | 0.3 | 0.7 | 0.1 | 0.3 | 0.5 |
| 55.5 | A | 0.2 | 0.3 | 0.9 | 0.2 | 0.2 | 0.0 |
| 62.6 | A | 1.1 | 0.1 | 0.0 | 3.2 | 0.1 | 0.2 |
| 64.5 | A | 5.9 | 1.6 | 1.3 | 3.4 | 1.3 | 0.0 |
| 66.9 | A | 1.6 | 0.1 | 2.4 | 0.0 | 8.6 | 12.6 |
| 67.9 | A | 2.8 | 2.2 | 0.1 | 0.4 | 6.0 | 1.5 |
| 69.9 | A | 0.3 | 0.0 | 1.1 | 0.1 | 0.2 | 1.3 |
| 70.5 | A | 0.1 | 2.4 | 6.1 | 0.3 | 0.1 | 7.2 |
| 71.6 | A | 0.3 | 9.4 | 6.9 | 0.0 | 7.8 | 1.8 |
| 73.4 | A | 1.3 | 6.5 | 5.1 | 0.0 | 2.2 | 1.9 |
| 74.1 | A | 1.4 | 6.6 | 6.3 | 0.1 | 0.5 | 1.9 |
| 74.8 | A | 0.0 | 0.9 | 0.4 | 0.0 | 0.8 | 0.1 |
| 75.9 | A | 0.3 | 0.1 | 2.2 | 0.5 | 2.2 | 4.1 |
| 76.4 | A | 0.3 | 0.0 | 1.8 | 1.8 | 2.6 | 0.8 |
| 77.3 | A | 0.0 | 2.6 | 1.4 | 0.1 | 0.2 | 0.3 |
| 78.4 | A | 0.1 | 0.2 | 0.1 | 5.4 | 0.0 | 0.1 |
| 78.8 | A | 1.8 | 0.2 | 0.2 | 0.0 | 0.3 | 0.0 |
| 79.8 | A | 0.1 | 0.0 | 0.0 | 0.9 | 0.0 | 0.1 |
| 80.0 | A | 6.8 | 1.5 | 1.2 | 8.0 | 0.7 | 0.9 |
| 81.0 | A | 0.2 | 0.1 | 0.0 | 0.8 | 2.5 | 2.9 |
| 81.3 | A | 3.1 | 1.7 | 1.4 | 28.4 | 0.6 | 0.6 |
| 81.9 | A | 0.0 | 0.0 | 0.0 | 0.1 | 4.7 | 5.6 |
| 82.3 | A | 7.4 | 1.9 | 3.4 | 34.8 | 2.6 | 0.3 |
| 84.5 | A | 28.1 | 5.1 | 0.2 | 5.7 | 5.5 | 7.6 |
| 84.6 | A | 4.1 | 4.0 | 12.1 | 0.2 | 2.7 | 1.3 |
| 85.2 | A | 1.6 | 1.8 | 0.4 | 1.0 | 0.2 | 2.7 |
| 85.7 | A | 45.9 | 7.0 | 5.7 | 3.1 | 5.2 | 0.6 |
| 86.3 | A | 54.8 | 9.2 | 7.6 | 4.0 | 0.9 | 4.8 |
| 87.1 | A | 10.1 | 1.6 | 2.2 | 2.6 | 0.2 | 0.1 |
| 87.2 | A | 9.5 | 0.4 | 4.7 | 1.1 | 4.7 | 0.9 |
| 87.5 | A | 39.1 | 10.9 | 6.8 | 6.7 | 0.2 | 0.6 |
| 87.8 | A | 0.3 | 0.4 | 0.0 | 0.1 | 1.5 | 1.3 |
| 88.0 | A | 0.6 | 0.2 | 0.1 | 0.0 | 0.4 | 0.7 |
| 88.6 | A | 0.4 | 0.6 | 1.6 | 0.1 | 2.2 | 4.0 |
| 88.7 | A | 0.0 | 0.3 | 0.1 | 0.1 | 1.4 | 0.0 |
| 89.1 | A | 0.5 | 0.3 | 0.0 | 0.0 | 0.1 | 2.0 |
| 89.3 | A | 0.3 | 1.0 | 1.6 | 0.0 | 2.2 | 2.7 |
| 89.4 | A | 0.5 | 0.8 | 1.7 | 0.0 | 2.0 | 0.9 |
| 89.7 | A | 0.0 | 12.6 | 12.2 | 0.0 | 0.1 | 0.2 |
| 90.0 | A | 0.5 | 0.0 | 0.1 | 0.0 | 0.1 | 0.0 |
| 90.1 | A | 0.1 | 1.6 | 2.6 | 0.0 | 0.1 | 0.1 |
| 90.4 | A | 0.1 | 8.9 | 9.1 | 0.0 | 0.0 | 0.0 |
| 90.7 | A | 0.0 | 3.4 | 2.9 | 0.0 | 0.0 | 0.0 |
| 91.5 | A | 0.0 | 1.2 | 1.1 | 0.0 | 0.0 | 0.0 |
| 92.2 | A | 0.0 | 0.3 | 0.2 | 0.0 | 0.0 | 0.0 |
| 92.3 | A | 0.0 | 0.1 | 0.1 | 0.0 | 0.1 | 0.0 |
| 93.0 | A | 0.1 | 0.1 | 0.0 | 0.0 | 0.0 | 0.0 |
| 185.7 | A | 100.0 | 72.3 | 81.7 | 2.7 | 0.1 | 0.2 |
| 212.3 | A | 28.7 | 15.4 | 16.3 | 0.1 | 0.0 | 0.0 |
| 212.6 | A | 9.5 | 4.6 | 6.7 | 0.0 | 0.1 | 0.0 |
| 220.3 | A | 0.0 | 1.2 | 1.4 | 0.0 | 2.1 | 3.5 |
| 220.8 | A | 0.1 | 1.9 | 3.4 | 0.0 | 3.5 | 0.1 |
| 221.5 | A | 0.0 | 3.4 | 2.4 | 0.0 | 0.5 | 2.3 |
| 230.9 | A | 2.0 | 1.9 | 1.9 | 0.0 | 0.0 | 0.0 |
| 231.0 | A | 0.6 | 0.4 | 0.6 | 0.0 | 0.0 | 0.0 |
| 231.0 | A | 0.8 | 0.5 | 0.6 | 0.0 | 0.0 | 0.0 |
| 231.2 | A | 3.6 | 2.2 | 2.6 | 0.0 | 0.0 | 0.0 |
| 231.4 | A | 36.2 | 29.0 | 24.6 | 0.0 | 0.0 | 0.0 |
| 231.5 | A | 9.0 | 6.3 | 8.2 | 0.0 | 0.0 | 0.0 |
| 266.3 | A | 0.0 | 0.0 | 0.2 | 0.0 | 0.5 | 0.2 |
| 268.7 | A | 0.3 | 0.0 | 0.0 | 0.1 | 0.7 | 0.6 |
| 269.3 | A | 0.5 | 0.3 | 0.3 | 0.3 | 1.5 | 0.2 |
| 270.0 | A | 0.3 | 0.7 | 1.2 | 0.1 | 0.0 | 0.9 |
| 270.6 | A | 0.0 | 0.3 | 0.5 | 0.0 | 0.2 | 0.0 |
| 271.9 | A | 0.0 | 1.1 | 0.2 | 0.0 | 0.1 | 0.0 |
| 377.6 | A | 0.0 | 0.1 | 0.0 | 0.0 | 0.0 | 0.0 |
| 378.0 | A | 0.2 | 0.3 | 0.0 | 0.0 | 0.0 | 0.0 |
| 379.0 | A | 0.0 | 0.0 | 0.0 | 0.0 | 0.0 | 0.0 |
| 380.1 | A | 0.0 | 0.1 | 0.0 | 0.0 | 0.0 | 0.0 |
| 381.0 | A | 0.0 | 0.1 | 0.1 | 0.1 | 0.0 | 0.0 |
| 381.2 | A | 0.1 | 0.0 | 0.1 | 0.0 | 0.0 | 0.2 |
| 382.6 | A | 0.0 | 0.0 | 0.1 | 0.0 | 0.0 | 0.1 |
| 383.8 | A | 0.2 | 0.1 | 0.0 | 0.0 | 0.1 | 0.0 |
| 385.3 | A | 0.1 | 0.4 | 0.0 | 0.0 | 0.0 | 0.0 |
| 386.1 | A | 0.0 | 0.0 | 0.1 | 0.0 | 0.3 | 0.1 |
| 387.6 | A | 0.1 | 0.0 | 0.0 | 0.0 | 0.1 | 0.1 |
| 388.0 | A | 0.0 | 0.0 | 0.0 | 0.1 | 0.0 | 0.2 |
| 389.8 | A | 0.0 | 0.2 | 0.0 | 0.0 | 0.1 | 0.0 |
| 390.5 | A | 0.2 | 0.1 | 0.0 | 0.0 | 0.1 | 0.0 |
| 391.2 | A | 0.0 | 0.2 | 0.4 | 0.0 | 0.0 | 0.1 |
| 392.4 | A | 0.0 | 0.0 | 0.0 | 0.0 | 0.0 | 0.0 |
| 393.1 | A | 0.0 | 0.1 | 0.1 | 0.0 | 0.0 | 0.1 |
| 394.1 | A | 0.3 | 0.2 | 0.1 | 0.0 | 0.0 | 0.0 |

The polar modes' values are for transverse waves, and a geometry that makes a longitudinal or an oblique wave would shift them.

The Raman tensors are static ones, which hold for a laser well below the crystal's electronic transitions. On its k-mesh, r²SCAN+rVV10 gives 1.95 eV for both the gap and the smallest direct gap. The r²SCAN run for the field gives a gap of 1.96 eV on its own mesh. The laser's 2.33 eV is above every gap calculated here, so the crystal is likely to absorb the light and scatter it resonantly.

These gaps are only a guide to where absorption starts, since semilocal functionals tend to make gaps too small, a k-mesh can miss the band edges, and excitons are left out. The modes' frequencies and symmetries don't depend on the laser, but the strengths are those of scattering far from resonance, and a spectrum measured with this laser may have different ones.

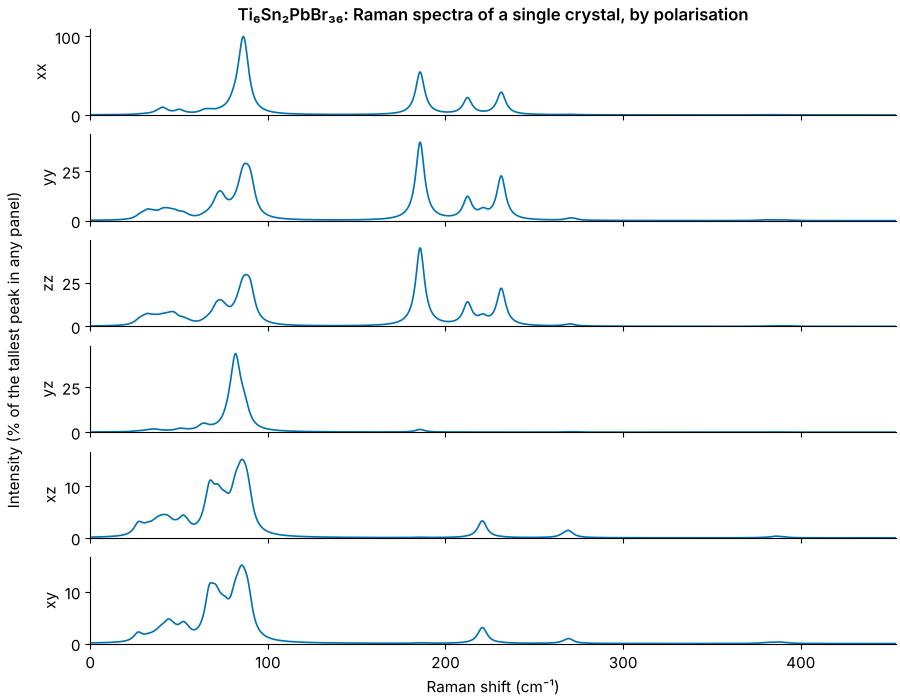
The Raman spectra of a single crystal of ordering F1-10 (P1) at 532 nm and 300 K, with resonance left out. Each panel's two letters are the Cartesian axes along which the incoming and the scattered light are polarised, and each has its own scale. Lines are drawn 6 cm⁻¹ wide.

## Ordering F1-1 (I222)

It stands for 25% of the polymorph at 300 K. Its modes are its own, so what follows isn't averaged with other orderings.

The modes are from r²SCAN+rVV10, and the response to a field from r²SCAN, in our DFT code.

A single crystal shows a mode's Raman tensor entry by entry. With the laser polarised along i and the analyser along j, a line's area goes as the square of the entry ij, summed over a degenerate mode's partners, times (ν₀ − ν)⁴ (n + 1)/ν, as in a powder. So turning the crystal sorts the lines by symmetry. The tensors are those calculated for the Raman spectrum, in the Cartesian axes of the relaxed cell, and are printed in its log.

The largest area is that of the mode at 83 cm⁻¹ (A) in the geometry yy, where the squared entry is 16.6969 Å⁴/amu. With that as 100, at 532 nm and 300 K, the areas are:

| cm⁻¹ | Symmetry | xx | yy | zz | yz | xz | xy |
| --- | --- | --- | --- | --- | --- | --- | --- |
| 25.4 | B1 | 0.0 | 0.0 | 0.0 | 0.0 | 0.0 | 2.4 |
| 26.3 | B3 | 0.0 | 0.0 | 0.0 | 0.2 | 0.0 | 0.0 |
| 26.4 | B2 | 0.0 | 0.0 | 0.0 | 0.0 | 0.1 | 0.0 |
| 27.3 | A | 0.1 | 0.9 | 0.0 | 0.0 | 0.0 | 0.0 |
| 29.1 | B2 | 0.0 | 0.0 | 0.0 | 0.0 | 0.1 | 0.0 |
| 29.1 | B1 | 0.0 | 0.0 | 0.0 | 0.0 | 0.0 | 3.0 |
| 29.5 | B3 | 0.0 | 0.0 | 0.0 | 0.3 | 0.0 | 0.0 |
| 30.8 | B3 | 0.0 | 0.0 | 0.0 | 0.0 | 0.0 | 0.0 |
| 32.4 | B3 | 0.0 | 0.0 | 0.0 | 3.6 | 0.0 | 0.0 |
| 32.5 | B2 | 0.0 | 0.0 | 0.0 | 0.0 | 0.1 | 0.0 |
| 33.7 | B3 | 0.0 | 0.0 | 0.0 | 4.7 | 0.0 | 0.0 |
| 34.3 | A | 0.0 | 0.5 | 0.4 | 0.0 | 0.0 | 0.0 |
| 34.3 | B1 | 0.0 | 0.0 | 0.0 | 0.0 | 0.0 | 0.3 |
| 35.2 | B1 | 0.0 | 0.0 | 0.0 | 0.0 | 0.0 | 0.2 |
| 35.5 | B3 | 0.0 | 0.0 | 0.0 | 1.0 | 0.0 | 0.0 |
| 35.6 | B2 | 0.0 | 0.0 | 0.0 | 0.0 | 0.0 | 0.0 |
| 35.8 | A | 2.0 | 0.1 | 0.4 | 0.0 | 0.0 | 0.0 |
| 36.4 | B2 | 0.0 | 0.0 | 0.0 | 0.0 | 0.0 | 0.0 |
| 36.6 | B1 | 0.0 | 0.0 | 0.0 | 0.0 | 0.0 | 1.4 |
| 37.8 | B3 | 0.0 | 0.0 | 0.0 | 0.6 | 0.0 | 0.0 |
| 38.4 | A | 0.0 | 0.1 | 2.0 | 0.0 | 0.0 | 0.0 |
| 38.5 | B2 | 0.0 | 0.0 | 0.0 | 0.0 | 0.2 | 0.0 |
| 39.8 | B3 | 0.0 | 0.0 | 0.0 | 0.1 | 0.0 | 0.0 |
| 39.9 | B2 | 0.0 | 0.0 | 0.0 | 0.0 | 0.1 | 0.0 |
| 40.2 | A | 5.8 | 1.9 | 1.9 | 0.0 | 0.0 | 0.0 |
| 40.3 | B1 | 0.0 | 0.0 | 0.0 | 0.0 | 0.0 | 8.0 |
| 40.9 | B1 | 0.0 | 0.0 | 0.0 | 0.0 | 0.0 | 0.7 |
| 42.6 | B2 | 0.0 | 0.0 | 0.0 | 0.0 | 1.5 | 0.0 |
| 42.6 | B1 | 0.0 | 0.0 | 0.0 | 0.0 | 0.0 | 0.2 |
| 43.0 | A | 1.2 | 1.8 | 0.3 | 0.0 | 0.0 | 0.0 |
| 43.3 | B3 | 0.0 | 0.0 | 0.0 | 0.0 | 0.0 | 0.0 |
| 44.8 | B3 | 0.0 | 0.0 | 0.0 | 2.9 | 0.0 | 0.0 |
| 45.7 | A | 0.2 | 0.1 | 0.1 | 0.0 | 0.0 | 0.0 |
| 45.7 | B1 | 0.0 | 0.0 | 0.0 | 0.0 | 0.0 | 0.4 |
| 46.0 | B2 | 0.0 | 0.0 | 0.0 | 0.0 | 0.4 | 0.0 |
| 46.2 | B2 | 0.0 | 0.0 | 0.0 | 0.0 | 0.1 | 0.0 |
| 46.5 | B3 | 0.0 | 0.0 | 0.0 | 1.0 | 0.0 | 0.0 |
| 47.1 | B1 | 0.0 | 0.0 | 0.0 | 0.0 | 0.0 | 1.3 |
| 48.4 | B3 | 0.0 | 0.0 | 0.0 | 0.1 | 0.0 | 0.0 |
| 48.7 | B2 | 0.0 | 0.0 | 0.0 | 0.0 | 0.1 | 0.0 |
| 49.3 | A | 9.0 | 6.7 | 2.9 | 0.0 | 0.0 | 0.0 |
| 49.4 | B3 | 0.0 | 0.0 | 0.0 | 0.4 | 0.0 | 0.0 |
| 50.7 | B1 | 0.0 | 0.0 | 0.0 | 0.0 | 0.0 | 0.9 |
| 50.7 | A | 0.6 | 0.3 | 0.1 | 0.0 | 0.0 | 0.0 |
| 51.3 | B1 | 0.0 | 0.0 | 0.0 | 0.0 | 0.0 | 4.1 |
| 51.6 | A | 0.0 | 0.2 | 0.1 | 0.0 | 0.0 | 0.0 |
| 52.1 | B1 | 0.0 | 0.0 | 0.0 | 0.0 | 0.0 | 2.5 |
| 52.4 | B3 | 0.0 | 0.0 | 0.0 | 1.8 | 0.0 | 0.0 |
| 53.3 | B2 | 0.0 | 0.0 | 0.0 | 0.0 | 0.3 | 0.0 |
| 54.4 | B3 | 0.0 | 0.0 | 0.0 | 2.6 | 0.0 | 0.0 |
| 56.2 | B2 | 0.0 | 0.0 | 0.0 | 0.0 | 1.0 | 0.0 |
| 59.2 | A | 1.9 | 0.7 | 3.0 | 0.0 | 0.0 | 0.0 |
| 61.5 | B1 | 0.0 | 0.0 | 0.0 | 0.0 | 0.0 | 12.0 |
| 65.7 | A | 7.4 | 9.2 | 0.0 | 0.0 | 0.0 | 0.0 |
| 70.0 | B1 | 0.0 | 0.0 | 0.0 | 0.0 | 0.0 | 10.7 |
| 71.1 | B2 | 0.0 | 0.0 | 0.0 | 0.0 | 13.0 | 0.0 |
| 71.4 | B3 | 0.0 | 0.0 | 0.0 | 17.0 | 0.0 | 0.0 |
| 71.6 | B1 | 0.0 | 0.0 | 0.0 | 0.0 | 0.0 | 26.2 |
| 72.2 | A | 0.3 | 8.8 | 1.4 | 0.0 | 0.0 | 0.0 |
| 73.9 | B2 | 0.0 | 0.0 | 0.0 | 0.0 | 0.4 | 0.0 |
| 74.3 | B3 | 0.0 | 0.0 | 0.0 | 6.4 | 0.0 | 0.0 |
| 77.0 | B2 | 0.0 | 0.0 | 0.0 | 0.0 | 2.0 | 0.0 |
| 77.0 | B3 | 0.0 | 0.0 | 0.0 | 4.6 | 0.0 | 0.0 |
| 77.1 | A | 2.4 | 1.7 | 3.0 | 0.0 | 0.0 | 0.0 |
| 78.0 | B2 | 0.0 | 0.0 | 0.0 | 0.0 | 0.1 | 0.0 |
| 79.3 | A | 1.5 | 0.1 | 0.1 | 0.0 | 0.0 | 0.0 |
| 79.6 | B1 | 0.0 | 0.0 | 0.0 | 0.0 | 0.0 | 0.4 |
| 80.3 | A | 0.1 | 1.1 | 0.0 | 0.0 | 0.0 | 0.0 |
| 80.3 | B1 | 0.0 | 0.0 | 0.0 | 0.0 | 0.0 | 0.1 |
| 82.7 | A | 25.0 | 100.0 | 29.7 | 0.0 | 0.0 | 0.0 |
| 82.9 | B2 | 0.0 | 0.0 | 0.0 | 0.0 | 0.1 | 0.0 |
| 84.4 | B3 | 0.0 | 0.0 | 0.0 | 9.1 | 0.0 | 0.0 |
| 84.5 | B1 | 0.0 | 0.0 | 0.0 | 0.0 | 0.0 | 2.0 |
| 84.6 | B2 | 0.0 | 0.0 | 0.0 | 0.0 | 14.1 | 0.0 |
| 85.5 | B2 | 0.0 | 0.0 | 0.0 | 0.0 | 0.1 | 0.0 |
| 85.7 | B3 | 0.0 | 0.0 | 0.0 | 0.1 | 0.0 | 0.0 |
| 85.8 | A | 87.7 | 3.1 | 20.3 | 0.0 | 0.0 | 0.0 |
| 87.0 | A | 0.2 | 0.2 | 0.2 | 0.0 | 0.0 | 0.0 |
| 87.5 | A | 51.7 | 0.0 | 43.0 | 0.0 | 0.0 | 0.0 |
| 88.0 | B1 | 0.0 | 0.0 | 0.0 | 0.0 | 0.0 | 0.4 |
| 88.2 | B2 | 0.0 | 0.0 | 0.0 | 0.0 | 10.6 | 0.0 |
| 88.2 | B3 | 0.0 | 0.0 | 0.0 | 0.1 | 0.0 | 0.0 |
| 88.3 | B1 | 0.0 | 0.0 | 0.0 | 0.0 | 0.0 | 0.1 |
| 88.4 | B2 | 0.0 | 0.0 | 0.0 | 0.0 | 0.2 | 0.0 |
| 88.4 | B1 | 0.0 | 0.0 | 0.0 | 0.0 | 0.0 | 17.7 |
| 89.1 | A | 0.1 | 0.0 | 0.0 | 0.0 | 0.0 | 0.0 |
| 89.2 | B3 | 0.0 | 0.0 | 0.0 | 8.8 | 0.0 | 0.0 |
| 89.3 | B3 | 0.0 | 0.0 | 0.0 | 8.4 | 0.0 | 0.0 |
| 90.1 | B3 | 0.0 | 0.0 | 0.0 | 2.3 | 0.0 | 0.0 |
| 90.3 | B2 | 0.0 | 0.0 | 0.0 | 0.0 | 0.0 | 0.0 |
| 90.3 | B1 | 0.0 | 0.0 | 0.0 | 0.0 | 0.0 | 0.0 |
| 90.4 | A | 0.3 | 0.0 | 0.0 | 0.0 | 0.0 | 0.0 |
| 91.3 | B3 | 0.0 | 0.0 | 0.0 | 0.0 | 0.0 | 0.0 |
| 91.6 | B2 | 0.0 | 0.0 | 0.0 | 0.0 | 0.0 | 0.0 |
| 92.0 | B1 | 0.0 | 0.0 | 0.0 | 0.0 | 0.0 | 0.0 |
| 92.6 | A | 0.0 | 0.0 | 0.0 | 0.0 | 0.0 | 0.0 |
| 186.2 | A | 73.9 | 73.8 | 29.1 | 0.0 | 0.0 | 0.0 |
| 212.4 | A | 23.7 | 21.5 | 12.0 | 0.0 | 0.0 | 0.0 |
| 212.6 | B1 | 0.0 | 0.0 | 0.0 | 0.0 | 0.0 | 0.0 |
| 219.7 | B1 | 0.0 | 0.0 | 0.0 | 0.0 | 0.0 | 5.8 |
| 221.7 | B2 | 0.0 | 0.0 | 0.0 | 0.0 | 3.1 | 0.0 |
| 222.0 | B3 | 0.0 | 0.0 | 0.0 | 4.9 | 0.0 | 0.0 |
| 230.8 | B2 | 0.0 | 0.0 | 0.0 | 0.0 | 0.2 | 0.0 |
| 230.9 | A | 0.4 | 0.1 | 0.1 | 0.0 | 0.0 | 0.0 |
| 231.0 | B1 | 0.0 | 0.0 | 0.0 | 0.0 | 0.0 | 0.0 |
| 231.3 | B2 | 0.0 | 0.0 | 0.0 | 0.0 | 0.0 | 0.0 |
| 231.3 | B3 | 0.0 | 0.0 | 0.0 | 0.1 | 0.0 | 0.0 |
| 231.3 | A | 40.7 | 30.2 | 29.8 | 0.0 | 0.0 | 0.0 |
| 266.3 | B1 | 0.0 | 0.0 | 0.0 | 0.0 | 0.0 | 1.2 |
| 269.8 | B3 | 0.0 | 0.0 | 0.0 | 0.2 | 0.0 | 0.0 |
| 270.0 | B2 | 0.0 | 0.0 | 0.0 | 0.0 | 0.0 | 0.0 |
| 270.3 | B2 | 0.0 | 0.0 | 0.0 | 0.0 | 1.4 | 0.0 |
| 270.5 | A | 0.1 | 0.1 | 0.0 | 0.0 | 0.0 | 0.0 |
| 271.1 | B3 | 0.0 | 0.0 | 0.0 | 1.7 | 0.0 | 0.0 |
| 376.7 | B1 | 0.0 | 0.0 | 0.0 | 0.0 | 0.0 | 0.1 |
| 377.6 | B3 | 0.0 | 0.0 | 0.0 | 0.4 | 0.0 | 0.0 |
| 380.5 | B1 | 0.0 | 0.0 | 0.0 | 0.0 | 0.0 | 0.5 |
| 380.6 | A | 0.3 | 0.3 | 0.0 | 0.0 | 0.0 | 0.0 |
| 380.9 | B3 | 0.0 | 0.0 | 0.0 | 0.1 | 0.0 | 0.0 |
| 380.9 | B2 | 0.0 | 0.0 | 0.0 | 0.0 | 0.0 | 0.0 |
| 381.2 | B2 | 0.0 | 0.0 | 0.0 | 0.0 | 1.0 | 0.0 |
| 386.0 | B3 | 0.0 | 0.0 | 0.0 | 0.2 | 0.0 | 0.0 |
| 386.4 | B1 | 0.0 | 0.0 | 0.0 | 0.0 | 0.0 | 0.1 |
| 386.8 | A | 0.7 | 0.3 | 0.1 | 0.0 | 0.0 | 0.0 |
| 387.9 | B3 | 0.0 | 0.0 | 0.0 | 0.4 | 0.0 | 0.0 |
| 388.0 | B2 | 0.0 | 0.0 | 0.0 | 0.0 | 0.1 | 0.0 |
| 388.9 | B3 | 0.0 | 0.0 | 0.0 | 0.0 | 0.0 | 0.0 |
| 389.1 | B2 | 0.0 | 0.0 | 0.0 | 0.0 | 0.0 | 0.0 |
| 390.6 | A | 0.4 | 0.6 | 0.3 | 0.0 | 0.0 | 0.0 |
| 391.1 | B1 | 0.0 | 0.0 | 0.0 | 0.0 | 0.0 | 0.3 |
| 393.0 | B1 | 0.0 | 0.0 | 0.0 | 0.0 | 0.0 | 0.1 |
| 393.1 | A | 0.2 | 0.0 | 0.1 | 0.0 | 0.0 | 0.0 |

The polar modes' values are for transverse waves, and a geometry that makes a longitudinal or an oblique wave would shift them.

The Raman tensors are static ones, which hold for a laser well below the crystal's electronic transitions. On its k-mesh, r²SCAN+rVV10 gives a gap of 1.96 eV and a smallest direct gap of 1.97 eV. The r²SCAN run for the field gives a gap of 1.97 eV on its own mesh. The laser's 2.33 eV is above every gap calculated here, so the crystal is likely to absorb the light and scatter it resonantly.

These gaps are only a guide to where absorption starts, since semilocal functionals tend to make gaps too small, a k-mesh can miss the band edges, and excitons are left out. The modes' frequencies and symmetries don't depend on the laser, but the strengths are those of scattering far from resonance, and a spectrum measured with this laser may have different ones.

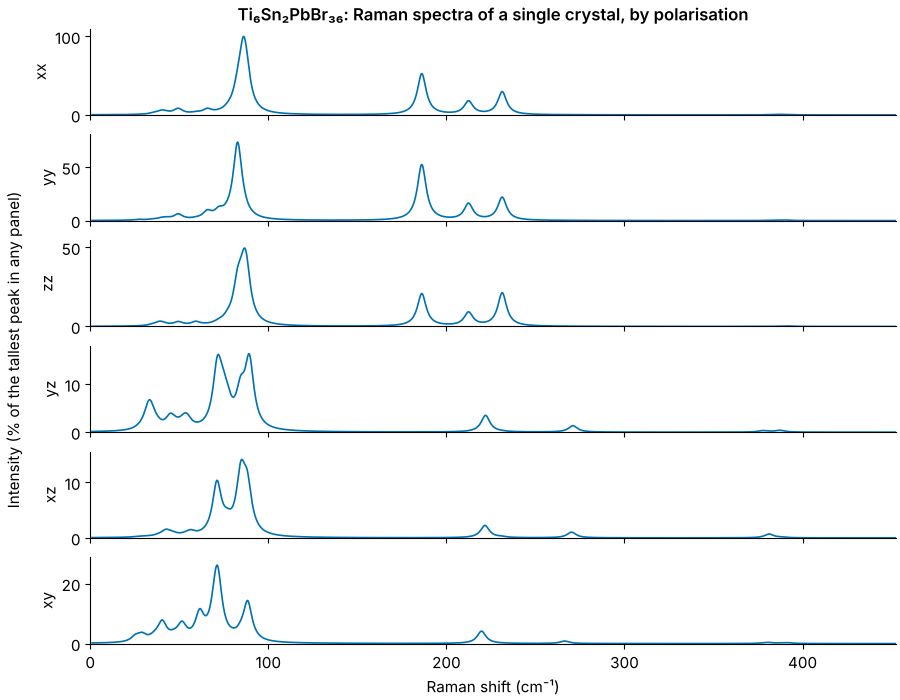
The Raman spectra of a single crystal of ordering F1-1 (I222) at 532 nm and 300 K, with resonance left out. Each panel's two letters are the Cartesian axes along which the incoming and the scattered light are polarised, and each has its own scale. Lines are drawn 6 cm⁻¹ wide.

## Ordering F1-18 (P1)

It stands for 13% of the polymorph at 300 K. Its modes are its own, so what follows isn't averaged with other orderings.

The modes are from r²SCAN+rVV10, and the response to a field from r²SCAN, in our DFT code.

A single crystal shows a mode's Raman tensor entry by entry. With the laser polarised along i and the analyser along j, a line's area goes as the square of the entry ij, summed over a degenerate mode's partners, times (ν₀ − ν)⁴ (n + 1)/ν, as in a powder. The tensors are those calculated for the Raman spectrum, in the Cartesian axes of the relaxed cell, and are printed in its log.

The largest area is that of the mode at 187 cm⁻¹ (A) in the geometry xx, where the squared entry is 58.0457 Å⁴/amu. With that as 100, at 532 nm and 300 K, the areas are:

| cm⁻¹ | Symmetry | xx | yy | zz | yz | xz | xy |
| --- | --- | --- | --- | --- | --- | --- | --- |
| 26.0 | A | 0.0 | 0.4 | 0.4 | 0.2 | 3.7 | 2.1 |
| 26.4 | A | 0.1 | 0.2 | 0.1 | 0.3 | 2.3 | 0.2 |
| 27.5 | A | 0.0 | 0.1 | 0.2 | 0.0 | 0.0 | 0.0 |
| 28.1 | A | 0.1 | 0.0 | 0.3 | 0.1 | 0.0 | 0.5 |
| 28.4 | A | 0.0 | 0.2 | 0.2 | 0.0 | 0.1 | 0.1 |
| 29.3 | A | 0.0 | 1.1 | 1.8 | 0.2 | 2.1 | 1.2 |
| 30.1 | A | 0.2 | 0.2 | 0.2 | 0.7 | 0.3 | 0.8 |
| 31.1 | A | 0.0 | 1.7 | 3.7 | 0.0 | 0.0 | 0.0 |
| 31.7 | A | 0.1 | 0.2 | 0.0 | 0.1 | 0.1 | 0.1 |
| 31.9 | A | 0.0 | 0.0 | 0.0 | 0.1 | 0.3 | 0.6 |
| 32.6 | A | 0.1 | 0.5 | 0.8 | 0.1 | 0.0 | 0.8 |
| 32.7 | A | 0.2 | 0.0 | 0.1 | 0.0 | 0.7 | 0.1 |
| 32.9 | A | 0.0 | 0.5 | 0.4 | 0.3 | 0.8 | 0.3 |
| 34.5 | A | 0.0 | 0.0 | 0.3 | 0.2 | 0.1 | 0.9 |
| 34.9 | A | 0.1 | 1.3 | 2.3 | 0.0 | 1.1 | 0.8 |
| 35.1 | A | 0.1 | 0.1 | 0.4 | 0.2 | 0.4 | 0.8 |
| 35.8 | A | 0.7 | 0.1 | 0.7 | 0.1 | 0.1 | 0.0 |
| 36.1 | A | 0.0 | 0.0 | 0.1 | 0.0 | 0.1 | 0.0 |
| 36.3 | A | 0.0 | 0.3 | 0.1 | 0.5 | 1.7 | 0.0 |
| 37.2 | A | 0.0 | 0.1 | 1.3 | 0.0 | 1.5 | 1.4 |
| 37.4 | A | 0.0 | 0.0 | 0.0 | 0.1 | 0.2 | 3.1 |
| 38.1 | A | 3.6 | 1.0 | 3.0 | 0.1 | 0.0 | 0.3 |
| 39.0 | A | 0.6 | 0.2 | 0.9 | 0.0 | 0.1 | 0.4 |
| 39.5 | A | 3.6 | 0.0 | 0.3 | 0.2 | 0.4 | 1.3 |
| 40.1 | A | 0.5 | 0.3 | 0.1 | 0.1 | 0.1 | 0.0 |
| 40.8 | A | 0.0 | 0.9 | 0.1 | 0.9 | 0.1 | 0.0 |
| 40.9 | A | 0.0 | 0.3 | 0.2 | 0.0 | 0.0 | 0.0 |
| 41.5 | A | 0.0 | 0.0 | 0.0 | 0.0 | 0.1 | 0.0 |
| 41.9 | A | 0.7 | 0.1 | 0.1 | 0.1 | 0.0 | 0.0 |
| 42.3 | A | 0.0 | 0.0 | 0.5 | 0.8 | 1.1 | 1.0 |
| 42.9 | A | 0.0 | 0.2 | 0.5 | 0.1 | 0.3 | 0.5 |
| 43.3 | A | 0.0 | 0.2 | 0.6 | 0.1 | 0.7 | 1.1 |
| 43.9 | A | 0.7 | 1.3 | 0.3 | 0.1 | 1.1 | 0.0 |
| 45.0 | A | 0.4 | 0.0 | 0.2 | 0.0 | 0.0 | 0.0 |
| 45.3 | A | 0.0 | 0.0 | 0.0 | 0.0 | 0.0 | 0.1 |
| 45.7 | A | 0.8 | 0.5 | 0.5 | 0.0 | 0.1 | 0.0 |
| 45.9 | A | 0.2 | 0.0 | 0.0 | 0.0 | 0.0 | 0.2 |
| 46.2 | A | 0.4 | 0.5 | 0.0 | 0.0 | 3.1 | 0.5 |
| 47.1 | A | 0.0 | 1.5 | 3.3 | 0.0 | 0.0 | 0.7 |
| 47.5 | A | 0.0 | 0.0 | 0.2 | 0.0 | 0.0 | 0.0 |
| 47.7 | A | 0.0 | 1.8 | 0.5 | 0.0 | 0.0 | 0.1 |
| 48.3 | A | 0.0 | 0.0 | 0.2 | 0.0 | 0.3 | 0.1 |
| 48.9 | A | 0.0 | 0.0 | 0.1 | 0.0 | 0.0 | 0.1 |
| 50.6 | A | 5.6 | 0.2 | 0.2 | 0.0 | 0.0 | 0.6 |
| 50.9 | A | 2.4 | 0.4 | 0.3 | 0.1 | 0.4 | 0.0 |
| 51.5 | A | 0.6 | 0.6 | 0.5 | 0.0 | 1.9 | 2.0 |
| 52.1 | A | 0.2 | 1.7 | 1.1 | 0.1 | 0.3 | 0.0 |
| 53.2 | A | 0.4 | 0.0 | 0.0 | 0.5 | 0.1 | 0.0 |
| 53.8 | A | 0.1 | 0.0 | 0.2 | 0.0 | 0.1 | 0.2 |
| 54.3 | A | 0.1 | 0.5 | 0.6 | 0.5 | 0.0 | 0.7 |
| 54.9 | A | 1.0 | 0.1 | 0.0 | 0.2 | 0.0 | 0.2 |
| 62.8 | A | 0.1 | 0.1 | 0.0 | 3.9 | 0.0 | 0.1 |
| 65.2 | A | 9.7 | 0.1 | 0.7 | 0.3 | 0.1 | 1.2 |
| 66.4 | A | 0.8 | 0.9 | 0.0 | 0.4 | 12.8 | 16.2 |
| 69.0 | A | 1.7 | 0.0 | 0.6 | 0.2 | 12.4 | 0.2 |
| 69.5 | A | 0.0 | 0.7 | 0.8 | 0.0 | 0.1 | 5.3 |
| 70.4 | A | 4.3 | 3.2 | 1.4 | 0.3 | 1.8 | 2.6 |
| 71.4 | A | 1.7 | 0.0 | 1.3 | 0.0 | 2.0 | 1.5 |
| 72.5 | A | 1.5 | 0.3 | 0.0 | 0.2 | 0.7 | 0.4 |
| 73.3 | A | 0.0 | 8.0 | 8.3 | 0.0 | 0.3 | 0.6 |
| 74.4 | A | 0.0 | 0.8 | 1.4 | 0.0 | 0.1 | 0.4 |
| 75.6 | A | 0.3 | 0.0 | 0.2 | 0.0 | 1.8 | 0.8 |
| 76.1 | A | 1.3 | 0.5 | 0.1 | 0.3 | 0.3 | 1.7 |
| 76.9 | A | 0.2 | 1.4 | 0.0 | 0.5 | 0.6 | 0.4 |
| 78.1 | A | 0.3 | 0.1 | 0.9 | 2.4 | 0.5 | 0.4 |
| 78.9 | A | 1.0 | 0.3 | 0.4 | 3.9 | 0.0 | 0.2 |
| 79.7 | A | 0.4 | 0.3 | 0.1 | 5.0 | 0.3 | 1.2 |
| 80.4 | A | 5.6 | 0.7 | 1.6 | 0.1 | 1.3 | 0.4 |
| 80.6 | A | 1.7 | 0.7 | 0.0 | 0.0 | 0.8 | 2.5 |
| 81.1 | A | 3.9 | 0.9 | 1.2 | 16.2 | 0.0 | 0.2 |
| 81.8 | A | 8.9 | 1.9 | 2.2 | 49.9 | 0.5 | 0.4 |
| 84.0 | A | 3.1 | 1.3 | 9.0 | 2.3 | 0.9 | 5.5 |
| 84.7 | A | 0.0 | 4.9 | 4.7 | 0.4 | 0.7 | 6.2 |
| 85.1 | A | 17.4 | 6.5 | 0.0 | 0.0 | 1.0 | 0.2 |
| 85.5 | A | 0.4 | 0.9 | 0.5 | 0.5 | 8.2 | 5.9 |
| 85.7 | A | 9.7 | 0.7 | 2.8 | 0.3 | 0.9 | 0.8 |
| 86.1 | A | 48.5 | 15.6 | 0.9 | 2.7 | 7.4 | 0.9 |
| 86.2 | A | 46.2 | 1.2 | 14.5 | 3.3 | 7.7 | 2.4 |
| 87.3 | A | 10.4 | 2.0 | 2.2 | 2.0 | 0.0 | 0.2 |
| 87.4 | A | 11.6 | 0.6 | 7.5 | 2.8 | 0.2 | 0.1 |
| 87.6 | A | 3.7 | 0.7 | 0.9 | 0.2 | 0.1 | 3.9 |
| 88.1 | A | 6.3 | 8.6 | 0.7 | 0.3 | 0.6 | 0.0 |
| 88.2 | A | 1.6 | 0.1 | 2.9 | 0.3 | 0.3 | 0.3 |
| 88.4 | A | 2.2 | 3.8 | 0.3 | 0.1 | 1.0 | 0.0 |
| 88.7 | A | 1.4 | 0.4 | 2.9 | 0.1 | 0.0 | 1.6 |
| 88.9 | A | 0.6 | 1.7 | 3.2 | 0.0 | 1.3 | 3.2 |
| 89.2 | A | 0.5 | 0.0 | 0.5 | 0.2 | 0.2 | 1.2 |
| 89.4 | A | 0.1 | 0.9 | 0.9 | 0.1 | 1.7 | 0.1 |
| 89.6 | A | 0.1 | 2.8 | 5.5 | 0.0 | 0.2 | 0.0 |
| 89.9 | A | 0.0 | 0.1 | 0.1 | 0.0 | 0.1 | 0.1 |
| 90.1 | A | 0.0 | 1.8 | 3.2 | 0.1 | 0.1 | 0.0 |
| 90.8 | A | 0.0 | 7.1 | 6.3 | 0.0 | 0.0 | 0.0 |
| 91.2 | A | 0.0 | 0.3 | 0.3 | 0.0 | 0.1 | 0.0 |
| 91.9 | A | 0.1 | 1.2 | 0.9 | 0.0 | 0.0 | 0.0 |
| 92.1 | A | 0.0 | 0.8 | 0.4 | 0.0 | 0.1 | 0.0 |
| 92.9 | A | 0.0 | 0.2 | 0.0 | 0.1 | 0.0 | 0.0 |
| 186.6 | A | 100.0 | 53.8 | 66.9 | 0.9 | 0.3 | 0.0 |
| 212.0 | A | 18.5 | 12.0 | 12.7 | 0.2 | 0.0 | 0.0 |
| 212.9 | A | 15.9 | 8.2 | 12.3 | 0.0 | 0.0 | 0.0 |
| 220.4 | A | 0.1 | 0.7 | 1.6 | 0.0 | 1.2 | 3.7 |
| 221.5 | A | 0.3 | 0.6 | 1.0 | 0.1 | 3.6 | 1.5 |
| 222.9 | A | 0.2 | 2.7 | 5.6 | 0.0 | 1.7 | 0.2 |
| 230.9 | A | 0.3 | 0.2 | 0.3 | 0.0 | 0.0 | 0.0 |
| 230.9 | A | 3.5 | 3.3 | 3.2 | 0.0 | 0.0 | 0.0 |
| 231.0 | A | 0.0 | 0.0 | 0.1 | 0.0 | 0.0 | 0.0 |
| 231.2 | A | 1.5 | 0.9 | 1.2 | 0.0 | 0.0 | 0.0 |
| 231.4 | A | 14.0 | 10.2 | 11.2 | 0.0 | 0.0 | 0.0 |
| 231.5 | A | 26.7 | 21.8 | 16.8 | 0.0 | 0.0 | 0.0 |
| 266.5 | A | 0.2 | 0.1 | 0.0 | 0.0 | 0.0 | 0.1 |
| 267.9 | A | 0.0 | 0.2 | 0.2 | 0.0 | 0.0 | 0.2 |
| 268.6 | A | 0.3 | 0.8 | 1.1 | 0.1 | 0.0 | 0.1 |
| 269.9 | A | 0.0 | 1.2 | 2.2 | 0.0 | 0.1 | 0.3 |
| 271.8 | A | 0.0 | 0.0 | 0.5 | 0.0 | 0.2 | 0.0 |
| 273.2 | A | 0.3 | 0.2 | 0.0 | 0.0 | 1.4 | 0.1 |
| 378.1 | A | 0.1 | 0.0 | 0.0 | 0.0 | 0.1 | 0.0 |
| 378.6 | A | 0.0 | 0.0 | 0.0 | 0.0 | 0.0 | 0.0 |
| 378.7 | A | 0.0 | 0.1 | 0.0 | 0.0 | 0.0 | 0.0 |
| 379.3 | A | 0.0 | 0.0 | 0.0 | 0.0 | 0.0 | 0.0 |
| 380.2 | A | 0.1 | 0.1 | 0.0 | 0.0 | 0.0 | 0.0 |
| 381.2 | A | 0.0 | 0.1 | 0.0 | 0.0 | 0.0 | 0.0 |
| 383.1 | A | 0.0 | 0.1 | 0.2 | 0.0 | 0.0 | 0.0 |
| 384.8 | A | 0.0 | 0.2 | 0.0 | 0.1 | 0.0 | 0.1 |
| 385.5 | A | 0.0 | 0.0 | 0.1 | 0.0 | 0.0 | 0.1 |
| 386.0 | A | 0.0 | 0.0 | 0.0 | 0.0 | 0.1 | 0.1 |
| 386.8 | A | 0.0 | 0.1 | 0.0 | 0.0 | 0.1 | 0.1 |
| 387.8 | A | 0.1 | 0.1 | 0.0 | 0.0 | 0.1 | 0.1 |
| 388.9 | A | 0.1 | 0.0 | 0.2 | 0.0 | 0.0 | 0.0 |
| 390.7 | A | 0.2 | 0.0 | 0.0 | 0.0 | 0.0 | 0.1 |
| 392.3 | A | 0.0 | 0.0 | 0.1 | 0.0 | 0.0 | 0.0 |
| 392.8 | A | 0.0 | 0.1 | 0.1 | 0.0 | 0.0 | 0.0 |
| 393.4 | A | 0.0 | 0.0 | 0.0 | 0.0 | 0.0 | 0.1 |
| 394.3 | A | 0.2 | 0.1 | 0.0 | 0.0 | 0.0 | 0.0 |

The polar modes' values are for transverse waves, and a geometry that makes a longitudinal or an oblique wave would shift them.

The Raman tensors are static ones, which hold for a laser well below the crystal's electronic transitions. On its k-mesh, r²SCAN+rVV10 gives 1.95 eV for both the gap and the smallest direct gap. The r²SCAN run for the field gives a gap of 1.95 eV on its own mesh. The laser's 2.33 eV is above every gap calculated here, so the crystal is likely to absorb the light and scatter it resonantly.

These gaps are only a guide to where absorption starts, since semilocal functionals tend to make gaps too small, a k-mesh can miss the band edges, and excitons are left out. The modes' frequencies and symmetries don't depend on the laser, but the strengths are those of scattering far from resonance, and a spectrum measured with this laser may have different ones.

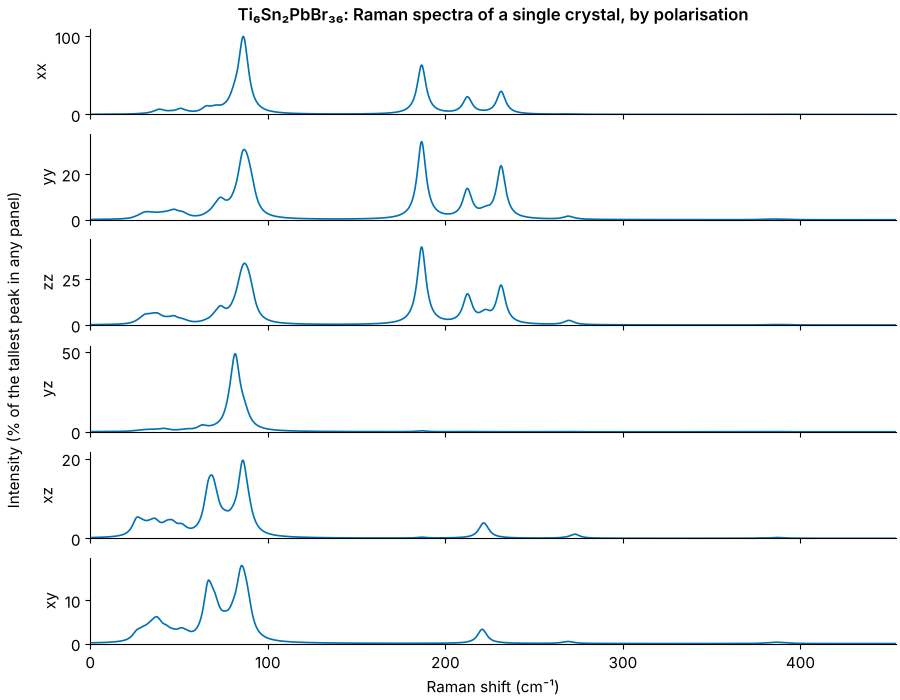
The Raman spectra of a single crystal of ordering F1-18 (P1) at 532 nm and 300 K, with resonance left out. Each panel's two letters are the Cartesian axes along which the incoming and the scattered light are polarised, and each has its own scale. Lines are drawn 6 cm⁻¹ wide.
